# Thermal conductivity of the lattice: Ce2CuSi3S9F, polymorph F1

The nominal charges in Ce2CuSi3S9F are Ce +3, Cu +1, Si +4, S -2 and F -1.

The phonons here are calculated in the learned interatomic potential that was used for the structure search.

Phonons carry heat in two ways. Each mode travels as a particle until it is scattered, which gives κ = Σ c·v·v·τ/V from its heat capacity c, group velocity v and lifetime τ. Where branches lie closer together than their widths, heat also passes between them like a wave. That second part, the coherence, comes from the terms of the Green–Kubo formula that join two different branches at one wave vector, each weighted by a Lorentzian of their difference in frequency with the sum of their widths. It is negligible in simple crystals, but its share grows with temperature, and it can dominate in large or soft cells. Both need the modes' widths, and so the cubic part of the energy.

Polymorph F1's values are those of ordering F1-1 (P2_1, 32 atoms) alone. It stands for 100% of the weight at 300 K, which is its own and that of any other orderings that weren't calculated and are assigned to it. It is periodic, so disorder among the sites isn't included.

## Polymorph F1

The structure (32 atoms in the primitive cell) is at rest in the potential, and its harmonic constants come from a supercell of 1952 atoms.

### How anharmonic it is

Six supercells were drawn at each temperature from the harmonic phonons' own distribution of displacements, with zero-point motion and without modes under 0.3 THz. The measure is the rms of the force that the harmonic constants miss, over the rms of the whole force. The test's supercell is smaller than the phonons', and has harmonic constants of its own. Perturbation theory is taken here to be rough where that passes 0.4.

| T (K) | All atoms | F | Si | S | Cu | Ce |
| --- | --- | --- | --- | --- | --- | --- |
| 100 | 0.168 | 0.182 | 0.158 | 0.168 | 0.278 | 0.185 |
| 300 | 0.259 | 0.400 | 0.233 | 0.234 | 0.441 | 0.260 |
| 600 | 0.394 | 0.652 | 0.345 | 0.348 | 0.662 | 0.398 |

### Third-order force constants

Each atom of the primitive cell was moved by ±0.03 Å along each axis, together with each atom within 6.02 Å of it, in a supercell of 96 atoms. That took 48,096 supercells. From the force F on a third atom, Φ = −[F(+,+) − F(+,−) − F(−,+) + F(−,−)]/(4h²), where h is the step. The constants were kept for the 29,894 ordered sets of three atoms, the first in the primitive cell, that all lie within that range of one another. They should not depend on the order of the three, and averaging over the orders changed them by 0.44%. They should also sum to zero over any one atom, since moving the whole crystal costs nothing. The cut-off breaks that rule slightly, and restoring it changed them by 0.63%.

### Widths

A mode decays into two others, or merges with one, at a rate given by the golden rule, and its width is that rate over 2π. The sum runs over a mesh of 140 wave vectors, of which 54 are distinct, with tetrahedra for the conservation of energy. Natural isotopes add a width that doesn't depend on temperature. Widths here are full widths in THz, and a lifetime is τ = 1/(2π × width). These are the optical modes at Γ. The rule fails for a mode that is wider than its frequency, and overstates the isotopes' width in a flat branch. No separate long-range electric term is added to the phonons, so the splitting of longitudinal from transverse optical modes is missing at Γ and rough near it.

| Mode | THz | Width at 100 K | 300 K | 600 K | From isotopes | Lifetime at 300 K (ps) |
| --- | --- | --- | --- | --- | --- | --- |
| 4 | 1.14 | 0.0180 | 0.0614 | 0.1249 | 0.0000 | 2.59 |
| 5 | 1.17 | 0.0228 | 0.0791 | 0.1609 | 0.0000 | 2.01 |
| 6 | 1.47 | 0.0117 | 0.0408 | 0.0831 | 0.0001 | 3.89 |
| 7 | 1.55 | 0.0253 | 0.0843 | 0.1708 | 0.0003 | 1.88 |
| 8 | 1.68 | 0.0399 | 0.1289 | 0.2602 | 0.0014 | 1.22 |
| 9 | 1.73 | 0.0183 | 0.0604 | 0.1222 | 0.0018 | 2.56 |
| 10 | 1.78 | 0.0428 | 0.1440 | 0.2926 | 0.0003 | 1.10 |
| 11 | 1.89 | 0.0170 | 0.0610 | 0.1246 | 0.0002 | 2.60 |
| 12 | 2.10 | 0.0354 | 0.1254 | 0.2560 | 0.0003 | 1.27 |
| 13 | 2.21 | 0.0184 | 0.0648 | 0.1321 | 0.0001 | 2.45 |
| 14 | 2.41 | 0.0286 | 0.1022 | 0.2087 | 0.0002 | 1.55 |
| 15 | 2.48 | 0.0323 | 0.1134 | 0.2313 | 0.0005 | 1.40 |
| 16 | 2.61 | 0.0468 | 0.1551 | 0.3141 | 0.0001 | 1.03 |
| 17 | 2.71 | 0.0853 | 0.2742 | 0.5535 | 0.0002 | 0.580 |
| 18 | 2.75 | 0.0474 | 0.1540 | 0.3115 | 0.0003 | 1.03 |
| 19 | 2.86 | 0.0380 | 0.1268 | 0.2572 | 0.0001 | 1.25 |
| 20 | 3.01 | 0.0503 | 0.1634 | 0.3305 | 0.0003 | 0.973 |
| 21 | 3.30 | 0.0558 | 0.1845 | 0.3742 | 0.0007 | 0.859 |
| 22 | 3.49 | 0.0627 | 0.2002 | 0.4037 | 0.0006 | 0.793 |
| 23 | 3.49 | 0.0578 | 0.1863 | 0.3762 | 0.0004 | 0.852 |
| 24 | 3.75 | 0.0421 | 0.1332 | 0.2689 | 0.0004 | 1.19 |
| 25 | 3.83 | 0.0421 | 0.1386 | 0.2812 | 0.0003 | 1.15 |
| 26 | 3.85 | 0.0398 | 0.1387 | 0.2827 | 0.0003 | 1.14 |
| 27 | 3.95 | 0.0583 | 0.1942 | 0.3946 | 0.0014 | 0.814 |
| 28 | 4.04 | 0.0440 | 0.1546 | 0.3165 | 0.0024 | 1.01 |
| 29 | 4.09 | 0.0533 | 0.1721 | 0.3478 | 0.0002 | 0.924 |
| 30 | 4.17 | 0.0632 | 0.2065 | 0.4179 | 0.0007 | 0.768 |
| 31 | 4.29 | 0.0556 | 0.1832 | 0.3711 | 0.0001 | 0.868 |
| 32 | 4.49 | 0.0416 | 0.1446 | 0.2955 | 0.0005 | 1.10 |
| 33 | 4.51 | 0.0313 | 0.1088 | 0.2227 | 0.0007 | 1.45 |
| 34 | 4.57 | 0.0639 | 0.2012 | 0.4059 | 0.0008 | 0.788 |
| 35 | 4.60 | 0.0421 | 0.1381 | 0.2806 | 0.0011 | 1.14 |
| 36 | 4.73 | 0.0429 | 0.1371 | 0.2778 | 0.0020 | 1.14 |
| 37 | 4.79 | 0.0489 | 0.1619 | 0.3292 | 0.0011 | 0.976 |
| 38 | 4.91 | 0.0461 | 0.1558 | 0.3169 | 0.0007 | 1.02 |
| 39 | 5.07 | 0.0631 | 0.1947 | 0.3922 | 0.0018 | 0.810 |
| 40 | 5.15 | 0.0852 | 0.2777 | 0.5626 | 0.0053 | 0.562 |
| 41 | 5.44 | 0.0927 | 0.2853 | 0.5739 | 0.0027 | 0.553 |
| 42 | 5.52 | 0.0949 | 0.2959 | 0.5964 | 0.0046 | 0.530 |
| 43 | 5.66 | 0.0596 | 0.1845 | 0.3713 | 0.0037 | 0.846 |
| 44 | 5.71 | 0.0649 | 0.2035 | 0.4105 | 0.0042 | 0.766 |
| 45 | 5.95 | 0.0775 | 0.2332 | 0.4686 | 0.0034 | 0.673 |
| 46 | 5.97 | 0.0717 | 0.2177 | 0.4386 | 0.0041 | 0.718 |
| 47 | 6.04 | 0.0572 | 0.1754 | 0.3546 | 0.0065 | 0.875 |
| 48 | 6.05 | 0.0518 | 0.1568 | 0.3157 | 0.0021 | 1.00 |
| 49 | 6.21 | 0.0625 | 0.1878 | 0.3781 | 0.0023 | 0.837 |
| 50 | 6.36 | 0.1079 | 0.3153 | 0.6343 | 0.0021 | 0.501 |
| 51 | 6.81 | 0.0889 | 0.2735 | 0.5512 | 0.0051 | 0.571 |
| 52 | 6.88 | 0.0573 | 0.1633 | 0.3264 | 0.0023 | 0.961 |
| 53 | 6.95 | 0.0577 | 0.1705 | 0.3414 | 0.0002 | 0.932 |
| 54 | 7.09 | 0.0544 | 0.1554 | 0.3106 | 0.0045 | 0.995 |
| 55 | 7.16 | 0.0783 | 0.2124 | 0.4209 | 0.0038 | 0.736 |
| 56 | 7.29 | 0.0648 | 0.1797 | 0.3576 | 0.0097 | 0.840 |
| 57 | 7.40 | 0.0667 | 0.1887 | 0.3767 | 0.0018 | 0.836 |
| 58 | 7.48 | 0.0732 | 0.1980 | 0.3930 | 0.0106 | 0.763 |
| 59 | 7.71 | 0.0551 | 0.1566 | 0.3130 | 0.0000 | 1.02 |
| 60 | 7.90 | 0.0603 | 0.1651 | 0.3282 | 0.0070 | 0.925 |
| 61 | 8.17 | 0.1234 | 0.3324 | 0.6606 | 0.0063 | 0.470 |
| 62 | 8.28 | 0.0518 | 0.1365 | 0.2709 | 0.0053 | 1.12 |
| 63 | 8.32 | 0.1017 | 0.2729 | 0.5414 | 0.0016 | 0.580 |
| 64 | 8.54 | 0.1053 | 0.2711 | 0.5349 | 0.0168 | 0.553 |
| 65 | 8.74 | 0.0474 | 0.1291 | 0.2568 | 0.0190 | 1.07 |
| 66 | 8.75 | 0.0866 | 0.2340 | 0.4638 | 0.0124 | 0.646 |
| 67 | 8.83 | 0.1065 | 0.2735 | 0.5392 | 0.0071 | 0.567 |
| 68 | 8.84 | 0.0934 | 0.2359 | 0.4649 | 0.0192 | 0.624 |
| 69 | 9.94 | 0.0718 | 0.1882 | 0.3731 | 0.0000 | 0.845 |
| 70 | 9.95 | 0.0896 | 0.2354 | 0.4662 | 0.0830 | 0.500 |
| 71 | 10.26 | 0.1047 | 0.2584 | 0.5078 | 0.0000 | 0.616 |
| 72 | 10.30 | 0.1160 | 0.2787 | 0.5443 | 0.1516 | 0.370 |
| 73 | 11.47 | 0.0766 | 0.2047 | 0.4090 | 0.0093 | 0.744 |
| 74 | 11.55 | 0.0495 | 0.1496 | 0.3049 | 0.0545 | 0.780 |
| 75 | 11.95 | 0.0498 | 0.1544 | 0.3173 | 0.0408 | 0.816 |
| 76 | 12.03 | 0.0452 | 0.1318 | 0.2684 | 0.0230 | 1.03 |
| 77 | 13.27 | 0.0460 | 0.1169 | 0.2314 | 0.0000 | 1.36 |
| 78 | 13.33 | 0.0524 | 0.1281 | 0.2522 | 0.0598 | 0.847 |
| 79 | 13.83 | 0.0631 | 0.1755 | 0.3514 | 0.0006 | 0.904 |
| 80 | 14.08 | 0.0660 | 0.1874 | 0.3762 | 0.1038 | 0.547 |
| 81 | 14.90 | 0.0606 | 0.1572 | 0.3102 | 0.0849 | 0.657 |
| 82 | 14.92 | 0.0741 | 0.1971 | 0.3910 | 0.1036 | 0.529 |
| 83 | 15.62 | 0.0396 | 0.0961 | 0.1872 | 0.0000 | 1.66 |
| 84 | 16.09 | 0.0605 | 0.1311 | 0.2505 | 0.0008 | 1.21 |
| 85 | 16.37 | 0.0806 | 0.1722 | 0.3276 | 0.0447 | 0.734 |
| 86 | 16.55 | 0.0546 | 0.1266 | 0.2450 | 0.1639 | 0.548 |
| 87 | 16.62 | 0.0810 | 0.1622 | 0.3051 | 0.0087 | 0.931 |
| 88 | 16.65 | 0.0686 | 0.1397 | 0.2635 | 0.1485 | 0.552 |
| 89 | 17.62 | 0.0447 | 0.0913 | 0.1718 | 0.0000 | 1.74 |
| 90 | 17.76 | 0.0423 | 0.0824 | 0.1534 | 0.0749 | 1.01 |
| 91 | 17.90 | 0.0647 | 0.1240 | 0.2303 | 0.0707 | 0.817 |
| 92 | 17.93 | 0.0453 | 0.0870 | 0.1616 | 0.0943 | 0.878 |
| 93 | 18.21 | 0.0383 | 0.0741 | 0.1400 | 0.0545 | 1.24 |
| 94 | 18.28 | 0.0368 | 0.0836 | 0.1658 | 0.0859 | 0.939 |
| 95 | 27.19 | 0.0977 | 0.1324 | 0.2182 | 0.0000 | 1.20 |
| 96 | 27.26 | 0.0909 | 0.1228 | 0.2021 | 0.5668 | 0.231 |

Over the whole mesh at 300 K, with the branches numbered by frequency and the means weighted by heat capacity:

| Branch | Mean THz | Heat capacity (kJ/(m³ K)) | Mean speed (km/s) | Mean width (THz) | Particle conductivity (mW/(m K)) |
| --- | --- | --- | --- | --- | --- |
| 1 | 0.81 | 19.4 | 0.909 | 0.0664 | 62.9 |
| 2 | 0.93 | 19.4 | 0.856 | 0.0529 | 75.9 |
| 3 | 1.16 | 19.4 | 1.004 | 0.0453 | 55.7 |
| 4 | 1.31 | 19.5 | 0.732 | 0.0485 | 18.0 |
| 5 | 1.47 | 19.5 | 0.598 | 0.0548 | 10.0 |
| 6 | 1.56 | 19.5 | 0.502 | 0.0604 | 6.1 |
| 7 | 1.66 | 19.5 | 0.382 | 0.0778 | 3.4 |
| 8 | 1.73 | 19.5 | 0.400 | 0.0889 | 2.7 |
| 9 | 1.83 | 19.5 | 0.485 | 0.0951 | 3.8 |
| 10 | 1.89 | 19.5 | 0.459 | 0.0939 | 3.4 |
| 11 | 2.02 | 19.4 | 0.470 | 0.0935 | 4.0 |
| 12 | 2.11 | 19.4 | 0.520 | 0.0887 | 4.5 |
| 13 | 2.24 | 19.4 | 0.492 | 0.0936 | 3.4 |
| 14 | 2.33 | 19.4 | 0.492 | 0.0984 | 3.1 |
| 15 | 2.49 | 19.4 | 0.519 | 0.1100 | 3.8 |
| 16 | 2.56 | 19.3 | 0.446 | 0.1181 | 2.3 |
| 17 | 2.74 | 19.3 | 0.459 | 0.1531 | 2.1 |
| 18 | 2.84 | 19.3 | 0.386 | 0.1588 | 1.6 |
| 19 | 2.97 | 19.2 | 0.408 | 0.1546 | 1.7 |
| 20 | 3.05 | 19.2 | 0.498 | 0.1502 | 2.3 |
| 21 | 3.29 | 19.2 | 0.353 | 0.1709 | 0.9 |
| 22 | 3.40 | 19.1 | 0.401 | 0.1745 | 1.1 |
| 23 | 3.50 | 19.1 | 0.379 | 0.1713 | 1.1 |
| 24 | 3.57 | 19.1 | 0.431 | 0.1599 | 1.4 |
| 25 | 3.72 | 19.0 | 0.349 | 0.1502 | 1.0 |
| 26 | 3.79 | 19.0 | 0.421 | 0.1515 | 1.4 |
| 27 | 3.94 | 19.0 | 0.344 | 0.1518 | 0.9 |
| 28 | 3.98 | 19.0 | 0.286 | 0.1578 | 0.7 |
| 29 | 4.16 | 18.9 | 0.351 | 0.1736 | 0.9 |
| 30 | 4.22 | 18.9 | 0.391 | 0.1718 | 1.1 |
| 31 | 4.35 | 18.8 | 0.266 | 0.1698 | 0.5 |
| 32 | 4.41 | 18.8 | 0.345 | 0.1663 | 0.8 |
| 33 | 4.54 | 18.8 | 0.381 | 0.1581 | 1.0 |
| 34 | 4.61 | 18.7 | 0.301 | 0.1585 | 0.7 |
| 35 | 4.69 | 18.7 | 0.284 | 0.1617 | 0.7 |
| 36 | 4.75 | 18.7 | 0.306 | 0.1583 | 0.7 |
| 37 | 4.82 | 18.7 | 0.221 | 0.1668 | 0.4 |
| 38 | 4.88 | 18.6 | 0.343 | 0.1673 | 1.0 |
| 39 | 5.09 | 18.6 | 0.266 | 0.2379 | 0.4 |
| 40 | 5.17 | 18.5 | 0.272 | 0.2549 | 0.3 |
| 41 | 5.44 | 18.4 | 0.308 | 0.2525 | 0.4 |
| 42 | 5.50 | 18.4 | 0.246 | 0.2836 | 0.3 |
| 43 | 5.68 | 18.3 | 0.217 | 0.1872 | 0.3 |
| 44 | 5.73 | 18.3 | 0.215 | 0.1967 | 0.3 |
| 45 | 5.88 | 18.2 | 0.250 | 0.1921 | 0.4 |
| 46 | 5.92 | 18.2 | 0.263 | 0.1879 | 0.4 |
| 47 | 6.03 | 18.2 | 0.243 | 0.2321 | 0.3 |
| 48 | 6.12 | 18.1 | 0.343 | 0.2141 | 0.7 |
| 49 | 6.24 | 18.1 | 0.343 | 0.2203 | 0.6 |
| 50 | 6.32 | 18.0 | 0.301 | 0.2683 | 0.4 |
| 51 | 6.80 | 17.8 | 0.301 | 0.2182 | 0.5 |
| 52 | 6.87 | 17.8 | 0.277 | 0.2156 | 0.4 |
| 53 | 7.01 | 17.7 | 0.177 | 0.1779 | 0.2 |
| 54 | 7.07 | 17.6 | 0.150 | 0.1951 | 0.1 |
| 55 | 7.21 | 17.6 | 0.217 | 0.2331 | 0.2 |
| 56 | 7.28 | 17.5 | 0.265 | 0.2237 | 0.4 |
| 57 | 7.46 | 17.4 | 0.248 | 0.2218 | 0.3 |
| 58 | 7.52 | 17.4 | 0.266 | 0.2186 | 0.4 |
| 59 | 7.84 | 17.2 | 0.274 | 0.1935 | 0.5 |
| 60 | 7.91 | 17.2 | 0.271 | 0.1824 | 0.4 |
| 61 | 8.20 | 17.0 | 0.312 | 0.2450 | 0.5 |
| 62 | 8.26 | 17.0 | 0.371 | 0.2023 | 0.8 |
| 63 | 8.46 | 16.9 | 0.399 | 0.2649 | 0.7 |
| 64 | 8.53 | 16.8 | 0.306 | 0.2744 | 0.3 |
| 65 | 8.72 | 16.7 | 0.193 | 0.2081 | 0.2 |
| 66 | 8.76 | 16.7 | 0.234 | 0.2352 | 0.3 |
| 67 | 8.87 | 16.6 | 0.260 | 0.2315 | 0.4 |
| 68 | 8.91 | 16.6 | 0.336 | 0.2309 | 0.8 |
| 69 | 9.98 | 15.9 | 0.144 | 0.2946 | 0.1 |
| 70 | 10.00 | 15.9 | 0.167 | 0.3082 | 0.1 |
| 71 | 10.30 | 15.7 | 0.102 | 0.3714 | 0.0 |
| 72 | 10.35 | 15.7 | 0.156 | 0.3481 | 0.1 |
| 73 | 11.51 | 14.9 | 0.131 | 0.2081 | 0.1 |
| 74 | 11.55 | 14.9 | 0.110 | 0.2114 | 0.1 |
| 75 | 11.95 | 14.6 | 0.134 | 0.1807 | 0.1 |
| 76 | 12.00 | 14.6 | 0.120 | 0.1889 | 0.1 |
| 77 | 13.30 | 13.6 | 0.091 | 0.1951 | 0.0 |
| 78 | 13.35 | 13.6 | 0.102 | 0.1783 | 0.0 |
| 79 | 13.97 | 13.1 | 0.432 | 0.2318 | 0.8 |
| 80 | 14.07 | 13.1 | 0.306 | 0.2475 | 0.3 |
| 81 | 14.94 | 12.4 | 0.158 | 0.3179 | 0.1 |
| 82 | 15.00 | 12.4 | 0.214 | 0.3162 | 0.1 |
| 83 | 15.73 | 11.9 | 0.418 | 0.1665 | 0.9 |
| 84 | 15.97 | 11.7 | 0.308 | 0.1771 | 0.4 |
| 85 | 16.44 | 11.4 | 0.316 | 0.1996 | 0.4 |
| 86 | 16.53 | 11.3 | 0.188 | 0.2358 | 0.1 |
| 87 | 16.66 | 11.2 | 0.201 | 0.2524 | 0.1 |
| 88 | 16.76 | 11.1 | 0.332 | 0.2196 | 0.4 |
| 89 | 17.75 | 10.4 | 0.243 | 0.2192 | 0.2 |
| 90 | 17.82 | 10.4 | 0.302 | 0.2230 | 0.3 |
| 91 | 17.96 | 10.3 | 0.296 | 0.2033 | 0.3 |
| 92 | 18.04 | 10.2 | 0.397 | 0.1545 | 0.9 |
| 93 | 18.26 | 10.1 | 0.300 | 0.1754 | 0.3 |
| 94 | 18.35 | 10.0 | 0.266 | 0.2231 | 0.2 |
| 95 | 27.25 | 4.9 | 0.132 | 0.5048 | 0.0 |
| 96 | 27.29 | 4.9 | 0.141 | 0.4498 | 0.0 |

The heat capacity comes to 1.60 MJ/(m³ K), and the last column to 0.306 W/(m K). The mean mode moves at 0.34 km/s and has a width of 0.18 THz, against a mean spacing between branches of 27.35/96 = 0.28 THz. Weighted by the particle conductivity, the median speed is 1.67 km/s, the median lifetime 5.6 ps and the median mean free path 10 nm.

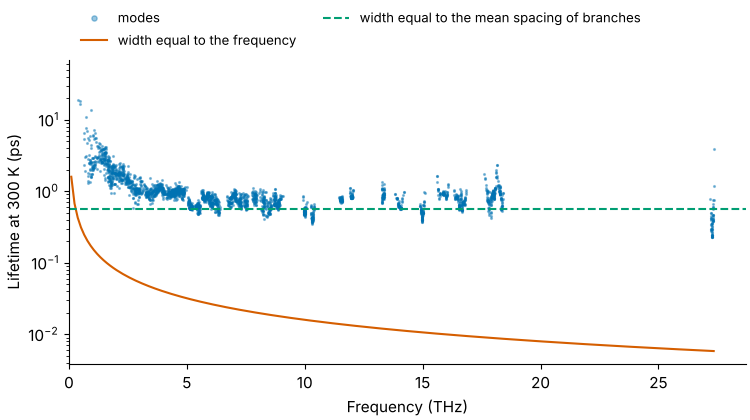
The lifetimes at 300 K of 2,500 modes of F1, picked at random from the mesh's distinct wave vectors. Modes below the dashed line overlap their neighbours, as do some above it where branches crowd. Below the solid line a mode would hardly oscillate, and none of those drawn lies there.

### The conductivity

Conductivities are in W/(m K). x, y and z are the Cartesian axes in which the conventional cell's unit vectors are a = (1.000, 0.000, 0.000), b = (0.000, 1.000, 0.000), c = (−0.304, 0.000, 0.953).

| T (K) | xx | yy | zz | yz | xz | xy | Mean as particles | Mean between branches | Mean in total | Width ÷ frequency, capped at 100%, mean by heat capacity |
| --- | --- | --- | --- | --- | --- | --- | --- | --- | --- | --- |
| 50 | 3.178 | 1.722 | 2.143 | 0.000 | −0.097 | 0.000 | 2.281 | 0.067 | 2.348 | 0.6% |
| 100 | 1.409 | 0.826 | 1.003 | 0.000 | −0.062 | 0.000 | 0.962 | 0.117 | 1.079 | 1.3% |
| 150 | 0.980 | 0.596 | 0.734 | 0.000 | −0.047 | 0.000 | 0.618 | 0.152 | 0.770 | 1.8% |
| 200 | 0.795 | 0.496 | 0.621 | 0.000 | −0.040 | 0.000 | 0.459 | 0.179 | 0.637 | 2.3% |
| 300 | 0.630 | 0.408 | 0.526 | 0.000 | −0.033 | 0.000 | 0.306 | 0.215 | 0.521 | 3.3% |
| 400 | 0.556 | 0.370 | 0.486 | 0.000 | −0.030 | 0.000 | 0.230 | 0.240 | 0.471 | 4.3% |
| 500 | 0.515 | 0.351 | 0.467 | 0.000 | −0.028 | 0.000 | 0.185 | 0.259 | 0.444 | 5.3% |
| 600 | 0.490 | 0.341 | 0.456 | 0.000 | −0.027 | 0.000 | 0.155 | 0.274 | 0.429 | 6.3% |
| 750 | 0.467 | 0.334 | 0.448 | 0.000 | −0.026 | 0.000 | 0.124 | 0.292 | 0.416 | 7.9% |
| 900 | 0.454 | 0.333 | 0.445 | 0.000 | −0.026 | 0.000 | 0.104 | 0.307 | 0.411 | 9.4% |

At 300 K the principal values are 0.408, 0.516 and 0.639, and the terms between branches give 41% of the mean. From 300 to 600 K the mean goes as T to the power −0.28, where particles with a classical heat capacity would give −1. The value at 50 K hangs on few modes, and is the least sure.

With the heat capacity C, the mean conductivity gives the diffusivity κ/C, which sets how fast a change of temperature spreads, and the effusivity √(κC), which sets how much heat a surface takes up.

| T (K) | κ (W/(m K)) | C (MJ/(m³ K)) | Diffusivity (mm²/s) | Effusivity (W √s/(m² K)) |
| --- | --- | --- | --- | --- |
| 100 | 1.08 | 0.902 | 1.20 | 990 |
| 300 | 0.521 | 1.60 | 0.326 | 910 |
| 600 | 0.429 | 1.79 | 0.239 | 880 |

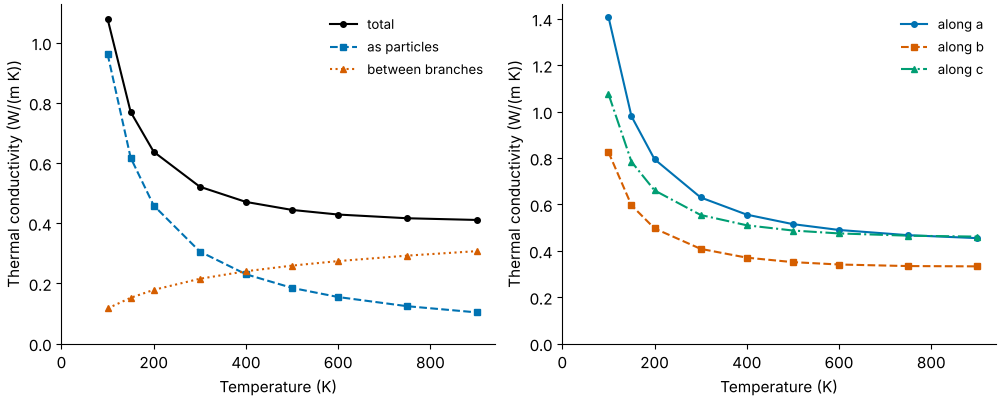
The lattice's thermal conductivity of F1, from the first run (on a mesh, with Lorentzian lines), as the mean over directions with its two parts (left), and in total along the conventional cell's axes (right).

### Which phonons carry it

| Frequency (THz) | Particle conductivity at 300 K (mW/(m K)) |
| --- | --- |
| 0.00 to 1.37 | 214.2 |
| 1.37 to 2.74 | 49.8 |
| 2.74 to 4.10 | 15.3 |
| 4.10 to 5.47 | 8.8 |
| 5.47 to 6.84 | 4.1 |
| 6.84 to 8.21 | 3.6 |
| 8.21 to 9.57 | 3.5 |
| 9.57 to 10.94 | 0.3 |
| 10.94 to 12.31 | 0.3 |
| 12.31 to 13.68 | 0.1 |
| 13.68 to 15.04 | 1.3 |
| 15.04 to 16.41 | 1.4 |
| 16.41 to 17.78 | 1.1 |
| 17.78 to 19.15 | 2.0 |
| 19.15 to 20.51 | 0.0 |
| 20.51 to 21.88 | 0.0 |
| 21.88 to 23.25 | 0.0 |
| 23.25 to 24.62 | 0.0 |
| 24.62 to 25.98 | 0.0 |
| 25.98 to 27.35 | 0.0 |

| Mean free path up to (nm) | Share of the particle conductivity |
| --- | --- |
| 0.12 | 0.4% |
| 0.24 | 2.3% |
| 0.48 | 8.4% |
| 0.96 | 16.4% |
| 1.9 | 26.0% |
| 3.9 | 35.6% |
| 7.7 | 48.2% |
| 15 | 53.5% |
| 31 | 71.3% |

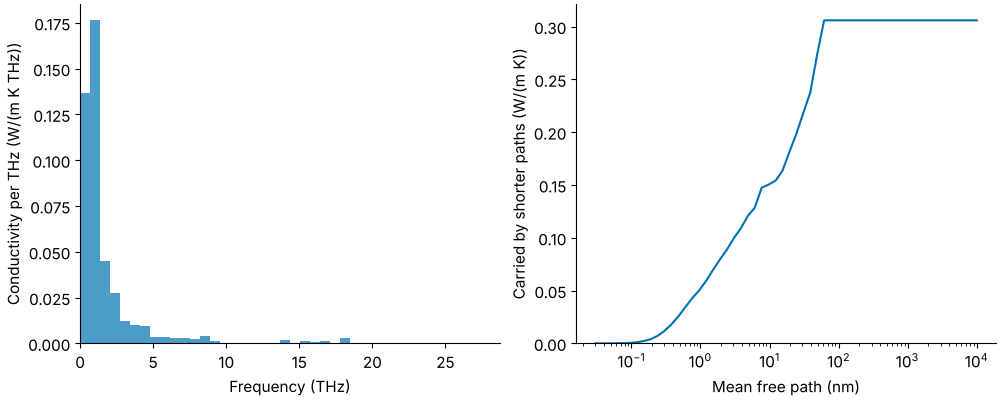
Which phonons of F1 carry the particle part of the conductivity at 300 K, by frequency (left) and accumulated over mean free path (right). Half of it comes from under 0.9 THz, and half from paths shorter than 10 nm.

Walls a distance L apart add a rate of about v/L to each mode. This is the mean conductivity with them, taking the terms between branches as unchanged, beside that of an isotopically pure crystal.

| T (K) | Large crystal | L = 10 nm | L = 30 nm | L = 100 nm | L = 1,000 nm | No isotopes |
| --- | --- | --- | --- | --- | --- | --- |
| 100 | 1.08 | 0.414 | 0.573 | 0.767 | 1.02 | 1.08 |
| 300 | 0.521 | 0.377 | 0.431 | 0.479 | 0.516 | 0.526 |
| 600 | 0.429 | 0.375 | 0.399 | 0.417 | 0.427 | 0.431 |

### Convergence

At 300 K, as means over directions in W/(m K):

| Run | Wave vectors | Range of the constants (Å) | As particles | Between branches | Total |
| --- | --- | --- | --- | --- | --- |
| Main | 140 | 6.02 | 0.306 | 0.215 | 0.521 |
| Coarser mesh | 72 | 6.02 | 0.275 | 0.209 | 0.485 |
| Coarser mesh and shorter range | 72 | 4.93 | 0.272 | 0.211 | 0.482 |

The runs' differences give an error bar on the mean at 300 K. Where the finer mesh gives more, what a mesh misses is taken to go as its spacing.

| Source | Arithmetic | Change (W/(m K)) |
| --- | --- | --- |
| Mesh, carried on to an endless one | (0.521 − 0.485)/(∛(140/72) − 1) | 0.145 |
| Range of the constants | 0.482 − 0.485 | −0.003 |

The root of the sum of their squares is 0.145 W/(m K).

A finite mesh misses the longest sound waves, and relaxation times treat collisions that keep the crystal momentum as if they resisted the flow. Both tend to make the value too low, and leaving out four-phonon scattering and defects makes it too high.

## The polymorph's values

At 300 K the mean is 0.52 ± 0.15 W/(m K). That bar is the mean's alone, and covers the mesh and the range of the third-order constants, but those constants weren't tested against DFT for F1. It doesn't cover the harmonic supercell's size, four-phonon scattering, the shift of frequencies with temperature or defects, which may matter more.

At 300 K F1 conducts 0.630, 0.408 and 0.554 W/(m K) along its conventional axes a, b and c. Half of its particle part comes from mean free paths under 10 nm, and grains of 30 nm would bring the mean down to 0.431 W/(m K).

A screw axis or glide plane pairs bands on the zone's faces. Where the mesh has points there, their heat can be counted as coherence, so that share may be too high and the particle part too low. The total is hardly affected, but the figures for grains and free paths rest on the particle part. The potential has no spins, so magnetic order, its heat capacity and its coupling to the lattice are left out. For Cu in F1 44% of the rms force isn't harmonic at 300 K, so that element's motion is rough from there. No separate long-range electric term is added to the phonons, so the splitting of longitudinal from transverse optical modes is missing at Γ and rough near it. The values are for a perfect crystal, and assume that the phase survives at each temperature.


